# The electronic properties of each polymorph of Cs2SrRhCl7

The nominal charges in Cs2SrRhCl7 are Cs +1, Sr +2, Rh +3 and Cl -1. A search with a learned interatomic potential found its low states, of which a few were chosen to stand for the rest. The states were relaxed in DFT (VASP 6.6.1, r²SCAN+rVV10, PAW, a cutoff of 600 eV, no spin-orbit coupling and no U), keeping their symmetry. They were picked by the potential's energies, as the lowest states of the close polymorphs and of some unlike ones, with samples of the orderings, so some low states are left out. The relaxations used a coarser k-mesh than the final energies and bands. Spins started parallel, so other magnetic orders weren't tried here. A structure is given by its space group, its conventional cell in Å and degrees, and one atom of each site, with its Wyckoff position and fractional coordinates. Wave vectors and meshes refer to the primitive cell that was calculated, which isn't always the one printed. An atom's neighbours are those within 1.2 times the distance of its nearest, with each distance scaled by the two atoms' covalent radii, and any within the sum of those radii.

The states, with their space group (at a looser tolerance than in the listed structures), their energy in meV per atom above the lowest in DFT and in the learned potential, their volume in Å³/atom, and their r²SCAN+rVV10 gap in eV:
S1 (an ordered state), P21: 0.0, 0.0, 29.48, 2.03 (5.18 in the hybrid)
S4 (an ordered state of polymorph S1), P-1: +2.9, +3.5, 29.05, 2.05 (5.21 in the hybrid)
F3-1 (one ordering of polymorph S1), P-1: +2.9, +3.5, 29.05, 2.05 (5.21 in the hybrid)
F1-1 (one ordering of polymorph F1), Pmc21: +3.3, +4.2, 29.75, 2.01 (5.22 in the hybrid)
S7 (an ordered state), C2/m: +7.4, +7.9, 29.41, 1.97 (5.12 in the hybrid)
S44 (an ordered state), Cc: +17.9, +21.2, 28.60, 2.20 (5.33 in the hybrid)
S29-a (an ordered state of polymorph S29), C2: +18.4, +19.7, 29.96, 2.10 (5.29 in the hybrid)
S97 (an ordered state), P21: +25.6, +26.7, 29.19, 2.18 (5.37 in the hybrid)
S74 (an ordered state), P-1: +28.7, +24.5, 33.57, 2.13 (5.33 in the hybrid)
S29-b (an ordered state of polymorph S29), P1: +31.7, +33.0, 29.88, 2.09 (5.23 in the hybrid)
F1-SQS (a special quasirandom structure of polymorph F1), P1: +43.5, +44.5, 29.68, 1.33 (4.47 in the hybrid)
S29-c (a special quasirandom structure of polymorph S29), P1: +58.5, +58.4, 30.55, 1.68 (4.67 in the hybrid)
A state whose name ends in a letter was picked for DFT after the first search, and isn't in the final list of states.
The hybrid's share of exact exchange is 1/ε∞. For S4, S29-a, S44, S74, S97, S29-b, S29-c, F3-1, F1-1, S7 and F1-SQS it was taken from another low structure's ε∞. Any other ordering takes its framework's.

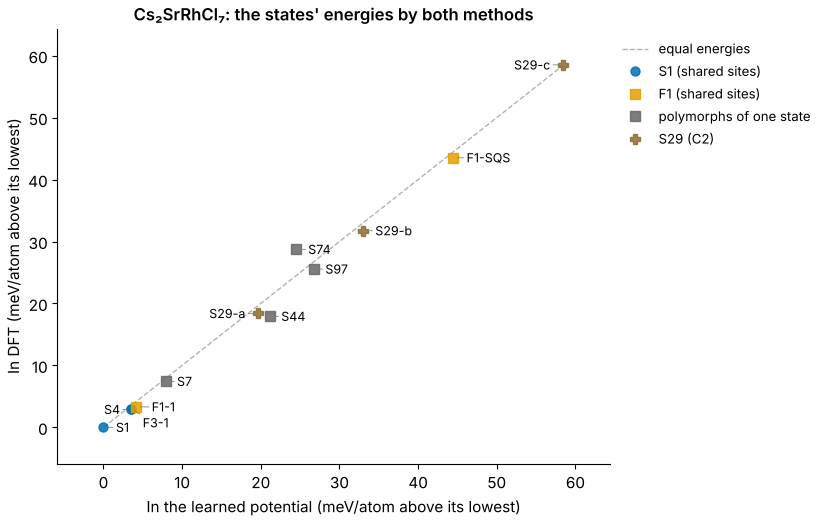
The static energies of the 12 states relaxed in r²SCAN+rVV10 against the learned potential's, by polymorph. Both put S1 lowest. After a common shift the two differ by 1.6 meV/atom, as a root mean square.

## Each polymorph's properties

The polymorphs' properties are for static structures, with no thermal expansion and no shift of the gap by vibrations.

Polymorph S1, from its one ordering with a weight in DFT, S1:
volume: 29.48 Å³/atom
r²SCAN+rVV10 gap: 2.035 eV
r²SCAN+rVV10 direct gap: 2.035 eV
gap in the hybrid: 5.176 eV
mean inverse hole mass: 0.29 per electron mass
mean inverse electron mass: 0.88 per electron mass
framework's ε∞: 3.02

Polymorph F1, from its one ordering with a weight in DFT, F1-1:
volume: 29.75 Å³/atom
r²SCAN+rVV10 gap: 2.009 eV
r²SCAN+rVV10 direct gap: 2.010 eV
gap in the hybrid: 5.219 eV
mean inverse hole mass: 0.24 per electron mass
mean inverse electron mass: 0.28 per electron mass

Polymorph S7, which is taken as one ordered structure:
volume: 29.41 Å³/atom
r²SCAN+rVV10 gap: 1.969 eV
r²SCAN+rVV10 direct gap: 2.011 eV
gap in the hybrid: 5.119 eV
mean inverse hole mass: 0.13 per electron mass
mean inverse electron mass: 0.65 per electron mass

Polymorph S44, which is taken as one ordered structure:
volume: 28.60 Å³/atom
r²SCAN+rVV10 gap: 2.204 eV
r²SCAN+rVV10 direct gap: 2.219 eV
gap in the hybrid: 5.331 eV
mean inverse hole mass: 0.21 per electron mass
mean inverse electron mass: 0.34 per electron mass

Polymorph S29, which is taken as one ordered structure, from its state S29-a:
volume: 29.96 Å³/atom
r²SCAN+rVV10 gap: 2.099 eV
r²SCAN+rVV10 direct gap: 2.103 eV
gap in the hybrid: 5.287 eV
mean inverse hole mass: 0.14 per electron mass
mean inverse electron mass: 0.28 per electron mass

Polymorph S97, which is taken as one ordered structure:
volume: 29.19 Å³/atom
r²SCAN+rVV10 gap: 2.177 eV
r²SCAN+rVV10 direct gap: 2.177 eV
gap in the hybrid: 5.375 eV
mean inverse hole mass: 0.25 per electron mass
mean inverse electron mass: 0.51 per electron mass

Polymorph S74, which is taken as one ordered structure:
volume: 33.57 Å³/atom
r²SCAN+rVV10 gap: 2.130 eV
r²SCAN+rVV10 direct gap: 2.131 eV
gap in the hybrid: 5.328 eV
mean inverse hole mass: 0.18 per electron mass
mean inverse electron mass: 0.56 per electron mass

The mean density of states of polymorph S1 at 300 K, per eV and atom, every 0.2 eV from -8 eV, with each ordering's valence top or Fermi level at 0:
0.00 0.00 0.00 0.00 0.08 1.15 1.46 0.95 1.57 0.24 0.00 0.00 0.00 0.00 0.00 0.00 0.01 0.17 0.59 1.13 0.99 1.09 1.19 0.62 0.80 1.18 0.36 0.18 0.36 1.26 1.94 1.45 1.39 1.74 1.68 0.79 0.15 0.03 0.28 1.33 1.05 0.05 0.00 0.00 0.00 0.00 0.00 0.00 0.00 0.00 0.06 0.24 0.60 0.71 0.19 0.02 0.00 0.00 0.00 0.00 0.00 0.00 0.00 0.00 0.00 0.02 0.02 0.10 0.12 0.31 0.47

The mean density of states of polymorph S1 at 900 K, per eV and atom, every 0.2 eV from -8 eV, with each ordering's valence top or Fermi level at 0:
0.00 0.00 0.00 0.00 0.08 1.15 1.46 0.95 1.57 0.24 0.00 0.00 0.00 0.00 0.00 0.00 0.01 0.17 0.59 1.13 0.99 1.09 1.19 0.62 0.80 1.18 0.36 0.18 0.36 1.26 1.94 1.45 1.39 1.74 1.68 0.79 0.15 0.03 0.28 1.33 1.05 0.05 0.00 0.00 0.00 0.00 0.00 0.00 0.00 0.00 0.06 0.24 0.60 0.71 0.19 0.02 0.00 0.00 0.00 0.00 0.00 0.00 0.00 0.00 0.00 0.02 0.02 0.10 0.12 0.31 0.47

The mean density of states of polymorph F1 at 300 K, per eV and atom, every 0.2 eV from -8 eV, with each ordering's valence top or Fermi level at 0:
0.00 0.00 0.00 0.01 0.44 1.68 2.18 1.10 0.04 0.00 0.00 0.00 0.00 0.00 0.00 0.00 0.03 0.29 0.90 1.18 0.88 1.11 1.10 0.74 1.20 0.61 0.12 0.19 0.83 1.63 1.55 1.43 1.58 1.72 1.29 0.48 0.16 0.18 0.92 1.36 0.30 0.01 0.00 0.00 0.00 0.00 0.00 0.00 0.00 0.01 0.28 0.53 0.67 0.24 0.08 0.01 0.00 0.00 0.00 0.00 0.00 0.00 0.00 0.00 0.00 0.01 0.03 0.11 0.19 0.32 0.54 0.55 0.71 0.72 0.97 1.00 1.01 1.04

The mean density of states of polymorph F1 at 900 K, per eV and atom, every 0.2 eV from -8 eV, with each ordering's valence top or Fermi level at 0:
0.00 0.00 0.00 0.01 0.44 1.68 2.18 1.10 0.04 0.00 0.00 0.00 0.00 0.00 0.00 0.00 0.03 0.29 0.90 1.18 0.88 1.11 1.10 0.74 1.20 0.61 0.12 0.19 0.83 1.63 1.55 1.43 1.58 1.72 1.29 0.48 0.16 0.18 0.92 1.36 0.30 0.01 0.00 0.00 0.00 0.00 0.00 0.00 0.00 0.01 0.28 0.53 0.67 0.24 0.08 0.01 0.00 0.00 0.00 0.00 0.00 0.00 0.00 0.00 0.00 0.01 0.03 0.11 0.19 0.32 0.54 0.55 0.71 0.72 0.97 1.00 1.01 1.04

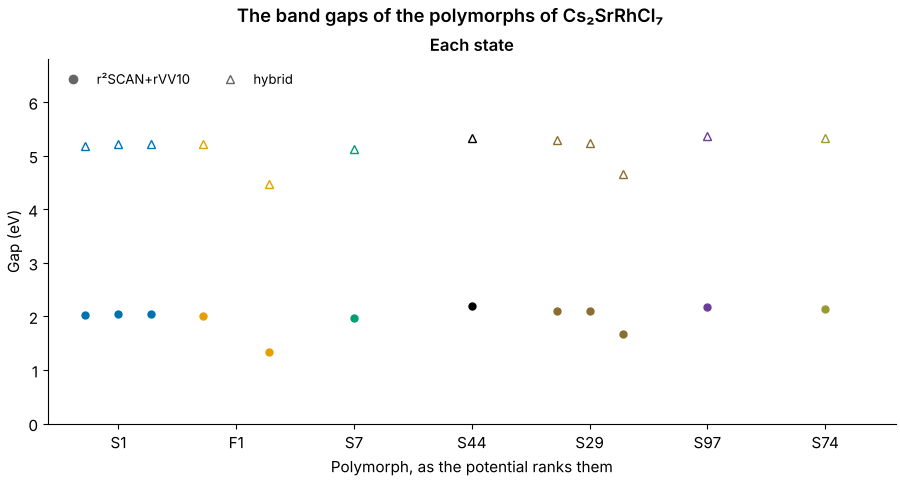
The gaps of each polymorph's states that have DFT, with the hybrid's as triangles; in r²SCAN+rVV10 S1 has 2.03 to 2.05 eV.

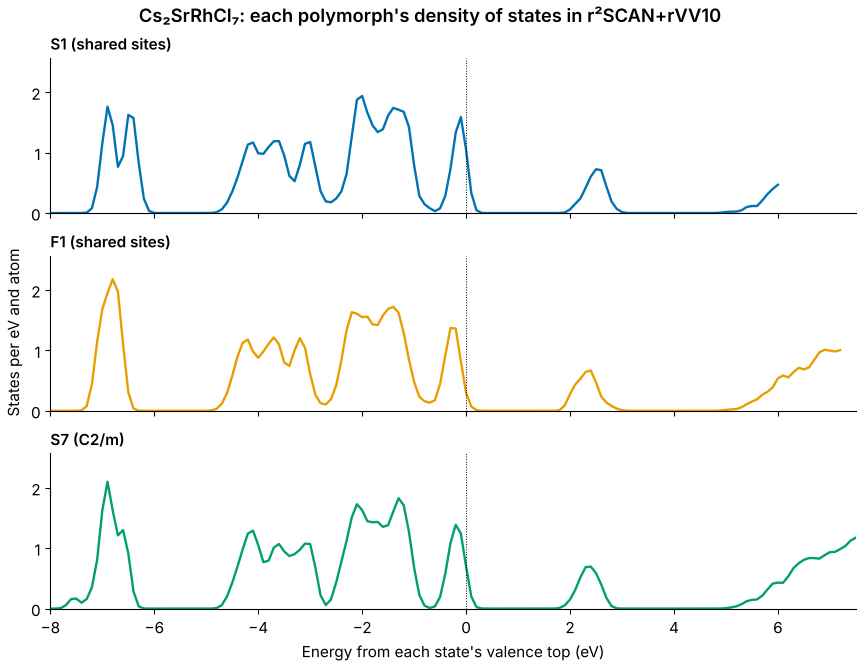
The density of states of S1, F1 and S7, the lowest 3 polymorphs in the potential at 300 K that have DFT. Each state's valence top is put at 0, and each is smeared by 0.1 eV.
